# Polymorphs under pressure: CaTi2V4O15, polymorph S12

DFT here is VASP in r²SCAN+rVV10.

The nominal charges in CaTi2V4O15 are Ca +2, Ti +4, V +5 and O -2.

## The polymorphs of CaTi2V4O15 under pressure

Pressure favours the denser polymorph, since its free energy rises at a rate equal to its volume. All are counted from S12, which has the lowest free energy at 300 K among those calculated in DFT, though it need not have the lowest static energy. To first order, one that lies ΔF above it and differs in volume by ΔV overtakes it at P = −ΔF/ΔV, where one GPa times one Å³ is 6.2415 meV. The static energy ΔE gives a second estimate, without vibrations or the orderings' entropy.

No new runs are needed for this. A static energy is that of the polymorph's lowest state, as it was relaxed for the ranking in r²SCAN+rVV10, with no spin–orbit coupling, and a volume is the mean over its states by their shares at 300 K. The free energies are those of the polymorphs' ranking, which adds the learned potential's harmonic vibrations and the orderings' entropy to DFT's energies. A relaxation settles a volume only roughly, so a ΔV within a chosen 0.5%, here 0.071 Å³/atom, is taken to leave the crossing unresolved.

| polymorph | volume (Å³/atom) | ΔV (Å³/atom) | ΔF at 300 K (meV/atom) | static ΔE (meV/atom) | crossing at 300 K (GPa) | static crossing (GPa) |
| --- | --- | --- | --- | --- | --- | --- |
| S12 | 14.188 | 0.000 | 0.00 | 0.00 | — | — |
| S40 | 14.102 | -0.086 | +3.73 | +3.60 | 6.95 | 6.71 |
| S68 | 14.146 | -0.042 | +6.93 | +7.65 | unresolved | unresolved |
| F1 | 12.657 | -1.531 | +9.43 | +5.26 | 0.99 | 0.55 |
| F3 | 11.682 | -2.506 | +10.38 | +4.02 | 0.66 | 0.26 |
| F2 | 12.279 | -1.909 | +14.40 | +9.50 | 1.21 | 0.80 |
| S35 | 12.259 | -1.929 | +18.40 | +13.94 | 1.53 | 1.16 |
| S30 | 12.341 | -1.847 | +21.15 | +15.44 | 1.83 | 1.34 |
| S26 | 12.908 | -1.280 | +22.16 | +19.25 | 2.77 | 2.41 |
| S24 | 12.939 | -1.249 | +23.37 | +19.36 | 3.00 | 2.48 |
| S85 | 11.764 | -2.424 | +24.51 | +18.84 | 1.62 | 1.25 |
| S119 | 14.479 | +0.291 | +33.18 | +34.04 | none | none |
| S72 | 11.899 | -2.289 | +40.36 | +33.70 | 2.82 | 2.36 |

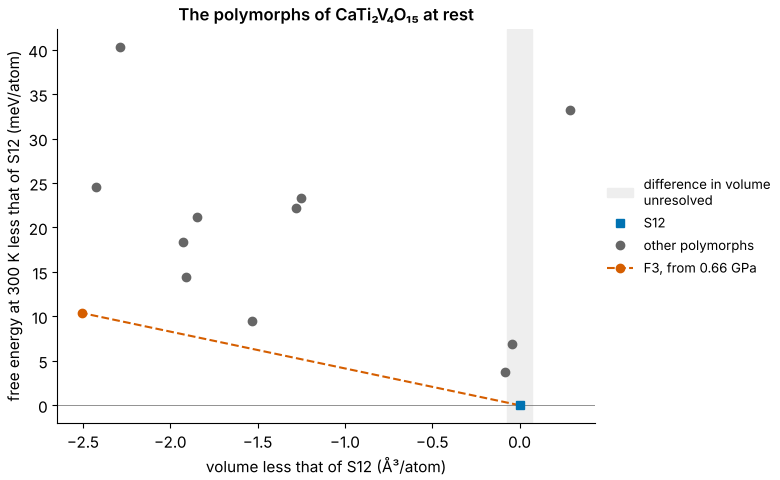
Each polymorph's free energy at 300 K against its static volume, both counted from those of S12. Pressure favours the points to the left. A dashed line leads to each polymorph that takes over, and its steepness is proportional to the pressure at which it does.

First order neglects that two polymorphs may compress differently, so it holds only at a pressure that is small beside the bulk modulus. That of S12 is 45.8 GPa, and the order is followed to a fifth of it, 9.2 GPa. At 300 K, F3 takes over from S12 at 10.38/(2.506 × 6.2415) = 0.66 GPa. Moving their difference in volume by 0.071 either way makes that 0.65 to 0.68 GPa, and each meV per atom of error in their free energies moves it by 0.06 GPa.

### How far to trust it

The thermal terms are the learned potential's and harmonic, which is poor for a polymorph with soft modes, and nothing here measures their error. The volumes are static ones at rest, so thermal expansion is left out. Only polymorphs that were calculated in DFT are compared, so a denser one that is high at rest would be missed, and so would decomposition into other compounds.
